# Field gradients and hyperfine fields at the nuclei: SrVPo3, polymorph S1

The nominal charges in SrVPo3 are Sr +2, V +4 and Po -2.

A nucleus with a spin above 1/2 isn't spherical, so its energy depends on its direction in the gradient of the electric field at its site. That gradient is a traceless tensor, zero at a cubic site, and comes mostly from the atom's own p and d electrons close to the nucleus. It is therefore a sensitive mark of how a site is bonded. Its principal values are ordered so that |Vxx| ≤ |Vyy| ≤ |Vzz|, and it is described by Vzz and the asymmetry η = |Vxx − Vyy|/|Vzz|. The sign of Vzz means little where η is near 1.

VASP finds the tensor from the all-electron density that the PAW method rebuilds inside each atom. The structures are held as they were relaxed in r²SCAN+rVV10, and the dispersion term, which hardly touches the density, is left out here. Each run is made in r²SCAN and again in LAK, a meta-GGA of another design, and the difference is the error bar. Each functional has its own zero of total energy, so the two energies can't be compared. The bar shows how far a value hangs on the functional, and leaves out the error of the structure, vibrations and spin–orbit coupling. Like atoms' values are averaged. A gradient under 0.005×10²¹ V/m² is within the numerical noise, and gets no η or coupling.

The coupling C_Q = eQVzz/h sets the levels of H = h C_Q [3Iz² − I(I + 1) + η(Ix² − Iy²)]/(4I(2I − 1)), whose transitions in no magnetic field are the lines of quadrupole resonance. Nuclear constants, which are inputs: ⁵¹V, spin 7/2, Q = -52 mb; ⁸⁷Sr, spin 9/2, Q = 305 mb.

In a magnet, the spin density at and around a nucleus gives it a field. The contact part has a share from the valence electrons and one from the core, which their exchange polarises. VASP estimates the core's share afterwards, and in PBE whatever the valence's functional. The field at an ion with a large moment also hangs strongly on how exchange is treated, so it is far less sure than the change between two meta-GGAs says. The core here is only what the PAW file freezes, so a semicore s shell that the file treats as valence counts in the valence share. The two shares have opposite signs at an ion with a large moment. The dipolar part, from the spin density round the nucleus, is a traceless tensor, of which the principal value of largest size is given. The orbital part is left out.

Polymorph S1 has the space group P1 and 20 atoms in its cell. Taken as metals: SrVPo3, Po, V.

Spins in S1 are parallel (ferromagnetic), the lowest of the calculated orders that fit this cell, though those were compared in another arrangement of the atoms. No phase here has a Hubbard U.

For reference, SrPo, Po and V are relaxed in the same way and put through the same calculation. They made up the lowest mixture of competing phases at 0 K in the learned potential of the structure search. DFT may favour another mixture, so a sample that split could hold other phases, with other spectra.

## SrVPo3, polymorph S1

Within 0.02 Å its space group is P1, and its cell of 20 atoms has these vectors in Å, which fix x, y and z: a₁ = (6.8682, 0.0000, 0.0000); a₂ = (0.0053, 7.0498, 0.0000); a₃ = (2.3755, 1.7688, 13.7885). Each atom's number in VASP's tables for this cell (a supercell has its own), its site and its fractional coordinates are:

```
  1 V1    0.71088 0.12558 0.99826
  2 V2    0.28320 0.86977 0.00307
  3 V3    0.71491 0.62705 0.99894
  4 V4    0.27686 0.37492 0.00277
  5 Sr1   0.04545 0.78196 0.37451
  6 Sr2   0.44927 0.71855 0.62147
  7 Sr3   0.95924 0.21644 0.62897
  8 Sr4   0.55118 0.28262 0.38005
  9 Po1   0.11516 0.65334 0.88222
 10 Po2   0.38030 0.58521 0.14188
 11 Po3   0.88644 0.34828 0.11724
 12 Po4   0.63078 0.41224 0.86077
 13 Po5   0.88625 0.85039 0.11467
 14 Po6   0.62330 0.90990 0.85836
 15 Po7   0.11349 0.15585 0.88070
 16 Po8   0.36601 0.08988 0.14094
 17 Po9   0.95202 0.71874 0.62031
 18 Po10  0.54517 0.78265 0.37608
 19 Po11  0.04882 0.27940 0.38270
 20 Po12  0.46126 0.21724 0.61609
```

| Site | Atoms in the cell | Neighbours (within 1.2 times either atom's nearest, as they are or scaled by covalent radii, with no atom but hydrogen between; a cation among anions lists only those) |
| --- | --- | --- |
| V1 | 1 | 6 Po at 2.74–2.97 Å |
| V2 | 1 | 6 Po at 2.76–2.90 Å |
| V3 | 1 | 6 Po at 2.75–2.95 Å |
| V4 | 1 | 6 Po at 2.76–2.88 Å |
| Sr1 | 1 | 5 Po at 3.39–3.53 Å; 2 Po at 3.97–4.02 Å |
| Sr2 | 1 | 5 Po at 3.38–3.55 Å; 1 Po at 3.97 Å |
| Sr3 | 1 | 8 Po at 3.40–4.04 Å |
| Sr4 | 1 | 5 Po at 3.26–3.53 Å |
| Po1 | 1 | 3 V at 2.79–2.95 Å; 1 Sr at 3.97 Å; 1 Po at 4.01 Å |
| Po2 | 1 | 3 V at 2.78–2.78 Å |
| Po3 | 1 | 3 V at 2.81–2.88 Å; 1 Po at 4.06 Å |
| Po4 | 1 | 3 V at 2.74–2.87 Å; 1 Sr at 4.04 Å |
| Po5 | 1 | 3 V at 2.79–2.90 Å; 1 Sr at 3.97 Å; 1 Po at 3.99 Å |
| Po6 | 1 | 3 V at 2.78–2.82 Å; 1 Sr at 4.02 Å |
| Po7 | 1 | 3 V at 2.82–2.97 Å; 1 Sr at 3.85 Å |
| Po8 | 1 | 3 V at 2.76–2.83 Å; 1 Sr at 4.02 Å |
| Po9 | 1 | 5 Sr at 3.39–3.53 Å; 1 Po at 4.01 Å |
| Po10 | 1 | 5 Sr at 3.38–3.53 Å; 1 Po at 3.99 Å |
| Po11 | 1 | 5 Sr at 3.40–3.53 Å; 1 Po at 4.06 Å |
| Po12 | 1 | 5 Sr at 3.26–3.55 Å |

The main run is in r²SCAN, on a 6×6×3 mesh of k-points. Its settings, its last cycles and its gradients are:

```
ENCUT = 600
LASPH = True
EDIFF = 4e-06
ISMEAR = 0
SIGMA = 0.1
ISPIN = 2
METAGGA = R2SCAN
LEFG = True
LHYPERFINE = True
NGYROMAG = 1 1 1

       N       E                     dE             d eps       ncg     rms          rms(c)
DAV:  20    -0.870940800148E+03   -0.39207E-05   -0.23158E-04 62625   0.134E-01    0.817E-02
DAV:  21    -0.870940840521E+03   -0.40373E-04   -0.15919E-04 54435   0.795E-02    0.321E-02
DAV:  22    -0.870940840465E+03    0.55828E-07   -0.25055E-05 39900   0.381E-02
   1 F= -.87094084E+03 E0= -.87092468E+03  d E =-.323218E-01  mag=     6.2437

Electric field gradients (V/A^2)
---------------------------------------------------------------------
 ion       V_xx      V_yy      V_zz      V_xy      V_xz      V_yz
---------------------------------------------------------------------
   1      -8.174    21.336   -13.161     0.631    -3.680     1.864
   2     -11.823    24.021   -12.198    -1.905    -0.509    -8.140
   3      -4.144    25.380   -21.236     1.744    -2.076     0.012
   4      -6.589    26.613   -20.024     0.095    -1.933     6.589
   5     -29.536    -7.654    37.190    -0.160    -1.730     0.444
   6     -30.037    -4.686    34.723    -0.124     4.704     0.013
   7     -27.553    -5.841    33.395    -0.074    -3.992     0.029
   8     -25.915    -0.666    26.581     0.042     4.461     1.202
   9    -129.856   471.927  -342.071     9.584   -23.926    12.183
  10     -36.273   318.956  -282.684    41.420    34.667    20.818
  11    -131.704   492.858  -361.154     2.809    27.583    27.862
  12      13.818   307.239  -321.057    41.831   -35.772    11.553
  13     -99.865   422.670  -322.806    23.911   -72.539    -7.433
  14      -4.745   301.811  -297.066   -43.392    -0.588   -12.005
  15     -74.072   415.969  -341.897   -16.787   -76.237   -26.645
  16     -15.588   319.703  -304.115   -36.087    -3.654    -4.759
  17     -77.706    -1.717    79.423    -0.635     1.867     2.220
  18     -96.849   -40.952   137.800    -0.734    -8.933     2.437
  19     -96.247     5.621    90.626    -0.411    -0.902     2.144
  20     -68.793    15.822    52.972     0.473    -3.494     0.501
```

For an error bar it is repeated in LAK, on a 6×6×3 mesh of k-points. Its settings, its last cycles and its gradients are:

```
ENCUT = 600
LASPH = True
EDIFF = 4e-06
ISMEAR = 0
SIGMA = 0.1
ISPIN = 2
METAGGA = LAK
LEFG = True
LHYPERFINE = True
NGYROMAG = 1 1 1

       N       E                     dE             d eps       ncg     rms          rms(c)
DAV:  28     0.689457617239E+03   -0.54216E-05   -0.62132E-05 41490   0.285E-02    0.774E-03
DAV:  29     0.689457612342E+03   -0.48967E-05   -0.25746E-05 35070   0.219E-02    0.655E-03
DAV:  30     0.689457609690E+03   -0.26523E-05   -0.28114E-05 37035   0.208E-02
   1 F= 0.68945761E+03 E0= 0.68947288E+03  d E =-.305435E-01  mag=     6.2932

Electric field gradients (V/A^2)
---------------------------------------------------------------------
 ion       V_xx      V_yy      V_zz      V_xy      V_xz      V_yz
---------------------------------------------------------------------
   1      -8.236    20.825   -12.589     0.432    -3.248     1.053
   2     -11.750    22.972   -11.222    -1.966    -0.679    -8.182
   3      -4.057    25.082   -21.026     1.578    -0.995     0.407
   4      -6.826    26.952   -20.126    -0.067    -0.620     6.564
   5     -26.769    -7.274    34.043    -0.143    -1.874     0.342
   6     -27.225    -4.296    31.520    -0.107     4.355     0.008
   7     -25.059    -5.481    30.540    -0.066    -3.945     0.025
   8     -23.715    -0.589    24.304     0.014     4.167     1.036
   9    -128.040   446.709  -318.669     3.728   -11.102     5.965
  10     -12.486   261.721  -249.235    36.160    41.606    23.153
  11    -131.115   465.782  -334.667     4.064    43.814    24.229
  12      33.037   255.411  -288.448    37.922   -29.246    14.317
  13    -103.869   390.521  -286.653    22.265   -65.437    -5.129
  14      16.466   247.477  -263.943   -41.824     6.060   -15.290
  15     -73.736   384.411  -310.674   -11.583   -69.389   -22.305
  16       6.637   263.925  -270.562   -33.627     2.490    -8.738
  17     -88.134    -1.881    90.015    -0.198     3.657     2.449
  18    -110.973   -45.615   156.589    -0.655   -12.909     2.243
  19    -107.140     5.345   101.794     0.098     2.186     1.997
  20     -80.383    13.869    66.514     0.396    -5.103     1.022
```

In r²SCAN, every nucleus was given a gyromagnetic ratio of 1 MHz/T, so a coupling in MHz, times half of the cell's moment of 6.244 μB, is a field in tesla.

```
Fermi contact (isotropic) hyperfine coupling parameter (MHz)
 -------------------------------------------------------------
  ion      A_pw      A_1PS     A_1AE     A_1c      A_tot
 -------------------------------------------------------------
   1       5.988     5.985     8.172    -9.072     8.176
   2       6.016     6.013     8.145    -9.115     8.148
   3       5.811     5.807     7.778    -8.805     7.781
   4       5.958     5.954     7.907    -9.028     7.910
   5      -0.002    -0.002    -0.113     0.001    -0.114
   6      -0.004    -0.003    -0.306     0.000    -0.307
   7      -0.002    -0.002    -0.140     0.001    -0.140
   8      -0.004    -0.003    -0.292     0.000    -0.292
   9       0.135     0.134    14.231     0.014    14.232
  10       0.150     0.149    14.117     0.010    14.118
  11       0.133     0.132    13.793     0.013    13.794
  12       0.151     0.150    13.755     0.008    13.756
  13       0.138     0.137    14.510     0.015    14.510
  14       0.158     0.157    15.396     0.012    15.397
  15       0.132     0.131    13.442     0.012    13.443
  16       0.157     0.156    15.421     0.013    15.422
  17       0.020     0.020    -0.715    -0.009    -0.715
  18       0.028     0.028    -1.545    -0.015    -1.545
  19       0.020     0.020    -0.364    -0.008    -0.363
  20       0.024     0.024    -0.971    -0.012    -0.970

Dipolar hyperfine coupling parameters (MHz)
 ---------------------------------------------------------------------
  ion      A_xx      A_yy      A_zz      A_xy      A_xz      A_yz
 ---------------------------------------------------------------------
   1       0.598    -0.322    -0.276     0.017    -0.549     0.051
   2       0.594    -0.331    -0.263    -0.046    -0.520     0.053
   3       0.586    -0.403    -0.183    -0.035    -0.603    -0.025
   4       0.604    -0.467    -0.137     0.071    -0.646    -0.041
   5       0.015     0.013    -0.028     0.001    -0.003    -0.000
   6       0.018     0.022    -0.040    -0.000     0.001     0.001
   7       0.020     0.015    -0.034     0.000    -0.005     0.001
   8       0.018     0.020    -0.037     0.000    -0.001     0.002
   9       0.968    -2.579     1.611    -0.035    -0.754     0.047
  10      -3.600    -2.632     6.232    -0.465    -1.515    -0.300
  11       0.894    -2.560     1.666    -0.064    -1.079    -0.194
  12      -3.624    -2.686     6.310    -0.592    -1.727     0.011
  13       0.799    -1.609     0.810    -0.120     1.016     0.132
  14      -4.165    -2.410     6.574     0.820    -1.266     0.011
  15       0.411    -1.350     0.939     0.103     0.915     0.047
  16      -3.829    -2.781     6.609     0.440    -1.473     0.018
  17       0.807     0.803    -1.610     0.023    -0.333    -0.049
  18       1.270     1.283    -2.552     0.012    -0.059     0.041
  19       0.831     0.857    -1.687     0.031    -0.265     0.010
  20       1.108     1.069    -2.177     0.020    -0.046     0.020
```

In LAK, every nucleus was given a gyromagnetic ratio of 1 MHz/T, so a coupling in MHz, times half of the cell's moment of 6.293 μB, is a field in tesla.

```
Fermi contact (isotropic) hyperfine coupling parameter (MHz)
 -------------------------------------------------------------
  ion      A_pw      A_1PS     A_1AE     A_1c      A_tot
 -------------------------------------------------------------
   1       6.017     6.014     8.882    -9.084     8.885
   2       6.058     6.055     8.839    -9.147     8.842
   3       5.849     5.846     8.557    -8.831     8.559
   4       5.980     5.977     8.685    -9.030     8.688
   5      -0.002    -0.002    -0.185     0.001    -0.186
   6      -0.005    -0.004    -0.468     0.000    -0.468
   7      -0.003    -0.002    -0.218     0.001    -0.218
   8      -0.005    -0.004    -0.439     0.000    -0.440
   9       0.153     0.155    24.429     0.059    24.428
  10       0.171     0.173    23.368     0.051    23.366
  11       0.150     0.152    23.461     0.056    23.459
  12       0.172     0.174    23.416     0.051    23.413
  13       0.160     0.162    25.143     0.060    25.141
  14       0.180     0.182    25.941     0.059    25.939
  15       0.148     0.150    22.901     0.054    22.900
  16       0.180     0.182    26.032     0.059    26.030
  17       0.022     0.021    -0.243    -0.007    -0.243
  18       0.032     0.032    -1.130    -0.013    -1.129
  19       0.021     0.021     0.238    -0.005     0.239
  20       0.028     0.028    -0.238    -0.008    -0.238

Dipolar hyperfine coupling parameters (MHz)
 ---------------------------------------------------------------------
  ion      A_xx      A_yy      A_zz      A_xy      A_xz      A_yz
 ---------------------------------------------------------------------
   1       0.586    -0.291    -0.295     0.021    -0.556     0.068
   2       0.572    -0.285    -0.287    -0.039    -0.512     0.056
   3       0.561    -0.369    -0.192    -0.027    -0.622    -0.029
   4       0.595    -0.454    -0.141     0.071    -0.668    -0.039
   5       0.030     0.026    -0.057     0.001    -0.001     0.001
   6       0.035     0.040    -0.075    -0.000     0.001     0.001
   7       0.037     0.029    -0.067    -0.000    -0.005     0.002
   8       0.032     0.032    -0.064     0.001    -0.001     0.003
   9       1.298    -2.982     1.683     0.075    -0.893     0.151
  10      -4.185    -2.706     6.891    -0.569    -1.690    -0.393
  11       1.156    -2.889     1.733    -0.015    -1.321    -0.105
  12      -3.986    -2.944     6.931    -0.683    -1.935    -0.044
  13       1.125    -1.660     0.535    -0.166     1.257     0.118
  14      -4.693    -2.539     7.231     1.017    -1.362     0.088
  15       0.658    -1.338     0.680    -0.001     0.992     0.008
  16      -4.363    -2.990     7.353     0.621    -1.606     0.114
  17       0.812     0.752    -1.564     0.014    -0.335    -0.054
  18       1.369     1.328    -2.697     0.013     0.077     0.035
  19       0.850     0.804    -1.655     0.019    -0.296     0.007
  20       1.196     1.083    -2.279     0.017     0.047     0.016
```

At Sr1, atom 5 of the table, the tensor's principal values are -7.66, -29.58 and 37.24 V/Å². As 1 V/Å² is 10²⁰ V/m², Vzz = 3.724×10²¹ V/m², and η = |-0.766 − (-2.958)|/3.724 = 0.59. Its coupling is C_Q = eQVzz/h = 0.02418 × (305) × (3.724) = 27.463 MHz.

| Site | Atoms | Vzz (10²¹ V/m²) | η |
| --- | --- | --- | --- |
| V1 | 1 | +2.144 ± 0.058 | 0.42 ± 0.04 |
| V2 | 1 | +2.585 ± 0.093 | 0.11 ± <0.01 |
| V3 | 1 | +2.548 ± 0.031 | 0.69 ± 0.01 |
| V4 | 1 | +2.753 ± 0.032 | 0.54 ± 0.03 |
| Sr1 | 1 | +3.724 ± 0.314 | 0.59 ± 0.02 |
| Sr2 | 1 | +3.506 ± 0.322 | 0.73 ± <0.01 |
| Sr3 | 1 | +3.366 ± 0.284 | 0.65 ± 0.01 |
| Sr4 | 1 | +2.701 ± 0.230 | 0.95 ± <0.01 |
| Po1 | 1 | +47.225 ± 2.547 | 0.46 ± 0.03 |
| Po2 | 1 | +32.473 ± 5.675 | 0.77 ± 0.14 |
| Po3 | 1 | +49.379 ± 2.722 | 0.48 ± <0.01 |
| Po4 | 1 | -32.524 ± 3.358 | 0.93 ± 0.13 |
| Po5 | 1 | +42.392 ± 3.230 | 0.62 ± 0.05 |
| Po6 | 1 | +30.807 ± 4.358 | 0.93 ± <0.01 |
| Po7 | 1 | +41.732 ± 3.200 | 0.74 ± 0.03 |
| Po8 | 1 | +32.357 ± 5.285 | 0.88 ± 0.10 |
| Po9 | 1 | +7.951 ± 1.065 | 0.96 ± <0.01 |
| Po10 | 1 | +13.817 ± 1.906 | 0.41 ± 0.01 |
| Po11 | 1 | -9.625 ± 1.091 | 0.88 ± 0.02 |
| Po12 | 1 | -6.890 ± 1.167 | 0.54 ± 0.12 |

| Site | Nucleus | C_Q (MHz) | Lines with no applied or hyperfine field (MHz) |
| --- | --- | --- | --- |
| V1 | ⁵¹V | -2.70 ± 0.07 | 0.29, 0.36, 0.57 |
| V2 | ⁵¹V | -3.25 ± 0.12 | 0.24, 0.46, 0.70 |
| V3 | ⁵¹V | -3.20 ± 0.04 | 0.47, 0.42, 0.65 |
| V4 | ⁵¹V | -3.46 ± 0.04 | 0.43, 0.45, 0.72 |
| Sr1 | ⁸⁷Sr | +27.46 ± 2.31 | 2.87, 2.19, 3.19, 4.45 |
| Sr2 | ⁸⁷Sr | +25.86 ± 2.38 | 3.16, 2.22, 2.89, 4.12 |
| Sr3 | ⁸⁷Sr | +24.82 ± 2.09 | 2.79, 2.04, 2.84, 3.99 |
| Sr4 | ⁸⁷Sr | +19.92 ± 1.70 | 2.92, 1.99, 2.10, 3.07 |

A contact field is the valence coupling A_tot and the core's A_1c together. The table's values are r²SCAN's, but for its last column. At V2 the field is (8.148 + (-9.115)) × 3.122 = -3.02 T. A negative field opposes the cell's net magnetic moment. Moments are those inside a sphere round each atom.

| Site | Moment (μB) | Valence part (T) | Core part (T) | Contact field (T) | Largest dipolar part (T) | Contact field in LAK (T) |
| --- | --- | --- | --- | --- | --- | --- |
| V1 | +1.874 | +25.52 | -28.32 | -2.80 ± 2.17 | +2.69 | -0.63 |
| V2 | +1.884 | +25.44 | -28.46 | -3.02 ± 2.06 | +2.63 | -0.96 |
| V3 | +1.816 | +24.29 | -27.49 | -3.20 ± 2.34 | +2.86 | -0.86 |
| V4 | +1.859 | +24.69 | -28.18 | -3.49 ± 2.41 | +3.07 | -1.08 |
| Sr1 | -0.003 | -0.36 | +0.00 | -0.35 ± 0.23 | -0.09 | -0.58 |
| Sr2 | -0.005 | -0.96 | +0.00 | -0.96 ± 0.51 | -0.12 | -1.47 |
| Sr3 | -0.004 | -0.44 | +0.00 | -0.43 ± 0.25 | -0.11 | -0.68 |
| Sr4 | -0.005 | -0.91 | +0.00 | -0.91 ± 0.47 | -0.12 | -1.38 |
| Po1 | -0.125 | +44.43 | +0.04 | +44.47 ± 32.58 | -8.05 | +77.05 |
| Po2 | -0.136 | +44.07 | +0.03 | +44.11 ± 29.58 | +20.19 | +73.68 |
| Po3 | -0.122 | +43.06 | +0.04 | +43.10 ± 30.89 | -8.03 | +73.99 |
| Po4 | -0.138 | +42.94 | +0.02 | +42.97 ± 30.86 | +20.61 | +73.83 |
| Po5 | -0.126 | +45.30 | +0.05 | +45.34 ± 33.95 | +5.68 | +79.30 |
| Po6 | -0.145 | +48.07 | +0.04 | +48.10 ± 33.70 | +20.99 | +81.81 |
| Po7 | -0.123 | +41.97 | +0.04 | +42.00 ± 30.22 | +5.09 | +72.23 |
| Po8 | -0.143 | +48.15 | +0.04 | +48.19 ± 33.91 | +21.27 | +82.09 |
| Po9 | -0.022 | -2.23 | -0.03 | -2.26 ± 1.47 | -5.17 | -0.79 |
| Po10 | -0.030 | -4.82 | -0.05 | -4.87 ± 1.28 | -7.97 | -3.59 |
| Po11 | -0.021 | -1.13 | -0.02 | -1.16 ± 1.89 | -5.35 | +0.74 |
| Po12 | -0.027 | -3.03 | -0.04 | -3.07 ± 2.29 | -6.80 | -0.77 |

## SrPo, a competing phase

Within 0.02 Å its space group is Fm-3m, and its cell of 2 atoms has these vectors in Å, which fix x, y and z: a₁ = (0.0000, 3.4092, 3.4092); a₂ = (3.4092, 0.0000, 3.4092); a₃ = (3.4092, 3.4092, 0.0000). Each atom's number in VASP's tables for this cell (a supercell has its own), its site and its fractional coordinates are:

```
  1 Sr1   0.00000 0.00000 0.00000
  2 Po1   0.50000 0.50000 0.50000
```

| Site | Atoms in the cell | Neighbours (within 1.2 times either atom's nearest, as they are or scaled by covalent radii, with no atom but hydrogen between; a cation among anions lists only those) |
| --- | --- | --- |
| Sr1 | 1 | 6 Po at 3.41 Å |
| Po1 | 1 | 6 Sr at 3.41 Å |

The main run is in r²SCAN, on a 6×6×6 mesh of k-points. Its settings, its last cycles and its gradients are:

```
ENCUT = 600
LASPH = True
EDIFF = 4e-07
ISMEAR = 0
SIGMA = 0.03
METAGGA = R2SCAN
LEFG = True

       N       E                     dE             d eps       ncg     rms          rms(c)
DAV:   6    -0.827201780966E+02   -0.43666E-05   -0.37501E-05  1408   0.768E-02    0.329E-02
DAV:   7    -0.827201774354E+02    0.66117E-06   -0.24728E-06  1360   0.169E-02    0.147E-02
DAV:   8    -0.827201772495E+02    0.18598E-06   -0.12118E-07  1040   0.254E-03
   1 F= -.82720177E+02 E0= -.82720177E+02  d E =-.300219-168

Electric field gradients (V/A^2)
---------------------------------------------------------------------
 ion       V_xx      V_yy      V_zz      V_xy      V_xz      V_yz
---------------------------------------------------------------------
   1       0.000     0.000    -0.000    -0.000    -0.000    -0.000
   2       0.000     0.000    -0.000    -0.001    -0.001    -0.001
```

For an error bar it is repeated in LAK, on a 6×6×6 mesh of k-points. Its settings, its last cycles and its gradients are:

```
ENCUT = 600
LASPH = True
EDIFF = 4e-07
ISMEAR = 0
SIGMA = 0.03
METAGGA = LAK
LEFG = True

       N       E                     dE             d eps       ncg     rms          rms(c)
DAV:  10     0.663803574989E+02    0.46653E-06   -0.22985E-06  1264   0.108E-02    0.155E-02
DAV:  11     0.663803554264E+02   -0.20724E-05   -0.83987E-07  1264   0.890E-03    0.948E-04
DAV:  12     0.663803553093E+02   -0.11715E-06   -0.32900E-08  1168   0.165E-03
   1 F= 0.66380355E+02 E0= 0.66380355E+02  d E =-.479231E-69

Electric field gradients (V/A^2)
---------------------------------------------------------------------
 ion       V_xx      V_yy      V_zz      V_xy      V_xz      V_yz
---------------------------------------------------------------------
   1      -0.000    -0.000     0.000     0.000     0.000     0.000
   2       0.000     0.000    -0.000    -0.001    -0.001    -0.001
```

Every gradient is under 0.005×10²¹ V/m², which is the numerical noise.

| Site | Atoms | Vzz (10²¹ V/m²) | η |
| --- | --- | --- | --- |
| Sr1 | 1 | +0.000 ± <0.001 | none |
| Po1 | 1 | +0.000 ± <0.001 | none |

## Po, a competing phase

Within 0.02 Å its space group is P3221, and its cell of 3 atoms has these vectors in Å, which fix x, y and z: a₁ = (3.9575, -2.2825, 0.0081); a₂ = (3.9575, 2.2825, 0.0081); a₃ = (-0.0054, 0.0000, 6.2515). Each atom's number in VASP's tables for this cell (a supercell has its own), its site and its fractional coordinates are:

```
  1 Po1   0.99999 0.71497 0.66688
  2 Po1   0.28503 0.00001 0.33312
  3 Po1   0.71505 0.28495 0.00000
```

| Site | Atoms in the cell | Neighbours (within 1.2 times either atom's nearest, as they are or scaled by covalent radii, with no atom but hydrogen between; a cation among anions lists only those) |
| --- | --- | --- |
| Po1 | 3 | 2 Po at 3.07 Å; 4 Po at 3.53 Å |

The main run is in r²SCAN, on a 11×11×7 mesh of k-points. Its settings, its last cycles and its gradients are:

```
ENCUT = 600
LASPH = True
EDIFF = 6e-07
ISMEAR = 0
SIGMA = 0.1
METAGGA = R2SCAN
LEFG = True

       N       E                     dE             d eps       ncg     rms          rms(c)
DAV:   6    -0.178122612655E+03   -0.22219E-05   -0.16364E-06 16536   0.210E-02    0.195E-03
DAV:   7    -0.178122613535E+03   -0.87954E-06   -0.44883E-07 11088   0.165E-02    0.392E-04
DAV:   8    -0.178122613554E+03   -0.19700E-07   -0.12807E-07  9720   0.135E-02
   1 F= -.17812261E+03 E0= -.17812261E+03  d E =-.639044E-05

Electric field gradients (V/A^2)
---------------------------------------------------------------------
 ion       V_xx      V_yy      V_zz      V_xy      V_xz      V_yz
---------------------------------------------------------------------
   1     100.181  -426.196   326.015   452.452  -310.047   538.512
   2     100.181  -426.196   326.015  -452.452  -310.047  -538.512
   3    -686.101   359.087   327.014    -0.000   620.957     0.000
```

For an error bar it is repeated in LAK, on a 11×11×7 mesh of k-points. Its settings, its last cycles and its gradients are:

```
ENCUT = 600
LASPH = True
EDIFF = 6e-07
ISMEAR = 0
SIGMA = 0.1
METAGGA = LAK
LEFG = True

       N       E                     dE             d eps       ncg     rms          rms(c)
DAV:   6     0.163332803991E+03   -0.26619E-04   -0.30263E-05 22712   0.596E-02    0.680E-03
DAV:   7     0.163332786058E+03   -0.17933E-04   -0.46681E-05 18992   0.425E-02    0.248E-03
DAV:   8     0.163332785808E+03   -0.25003E-06   -0.21645E-06 18184   0.169E-02
   1 F= 0.16333279E+03 E0= 0.16333280E+03  d E =-.338022E-04

Electric field gradients (V/A^2)
---------------------------------------------------------------------
 ion       V_xx      V_yy      V_zz      V_xy      V_xz      V_yz
---------------------------------------------------------------------
   1      88.224  -363.455   275.231   388.564  -269.807   469.070
   2      88.224  -363.455   275.231  -388.564  -269.807  -469.070
   3    -586.392   310.262   276.131    -0.000   540.367     0.000
```

At Po1, atom 1 of the table, the tensor's principal values are 359.98, 621.46 and -981.44 V/Å². As 1 V/Å² is 10²⁰ V/m², Vzz = -98.144×10²¹ V/m², and η = |35.998 − (62.146)|/98.144 = 0.27.

| Site | Atoms | Vzz (10²¹ V/m²) | η |
| --- | --- | --- | --- |
| Po1 | 3 | -98.144 ± 13.408 | 0.27 ± <0.01 |

## V, a competing phase

Within 0.02 Å its space group is Im-3m, and its cell of 1 atom has these vectors in Å, which fix x, y and z: a₁ = (-1.4883, 1.4883, 1.4883); a₂ = (1.4883, -1.4883, 1.4883); a₃ = (1.4883, 1.4883, -1.4883). Each atom's number in VASP's tables for this cell (a supercell has its own), its site and its fractional coordinates are:

```
  1 V1    0.00000 0.00000 0.00000
```

| Site | Atoms in the cell | Neighbours (within 1.2 times either atom's nearest, as they are or scaled by covalent radii, with no atom but hydrogen between; a cation among anions lists only those) |
| --- | --- | --- |
| V1 | 1 | 8 V at 2.58 Å; 6 V at 2.98 Å |

The main run is in r²SCAN, on a 19×19×19 mesh of k-points. Its settings, its last cycles and its gradients are:

```
ENCUT = 600
LASPH = True
EDIFF = 2e-07
ISMEAR = 0
SIGMA = 0.1
METAGGA = R2SCAN
LEFG = True

       N       E                     dE             d eps       ncg     rms          rms(c)
DAV:   5    -0.160945235930E+02   -0.39948E-05   -0.54889E-06  9974   0.441E-02    0.598E-03
DAV:   6    -0.160945258553E+02   -0.22623E-05   -0.15720E-06  9514   0.208E-02    0.713E-04
DAV:   7    -0.160945257290E+02    0.12636E-06   -0.13802E-08  3788   0.149E-03
   1 F= -.16094526E+02 E0= -.16090382E+02  d E =-.828777E-02

Electric field gradients (V/A^2)
---------------------------------------------------------------------
 ion       V_xx      V_yy      V_zz      V_xy      V_xz      V_yz
---------------------------------------------------------------------
   1       0.000     0.000    -0.000     0.010     0.003     0.003
```

For an error bar it is repeated in LAK, on a 19×19×19 mesh of k-points. Its settings, its last cycles and its gradients are:

```
ENCUT = 600
LASPH = True
EDIFF = 2e-07
ISMEAR = 0
SIGMA = 0.1
METAGGA = LAK
LEFG = True

       N       E                     dE             d eps       ncg     rms          rms(c)
DAV:   8    -0.291003585425E+01    0.31399E-06   -0.49137E-08  3698   0.611E-03    0.464E-04
DAV:   9    -0.291003628793E+01   -0.43369E-06   -0.10240E-08  3506   0.353E-03    0.934E-05
DAV:  10    -0.291003634242E+01   -0.54490E-07   -0.89636E-09  3368   0.207E-03
   1 F= -.29100363E+01 E0= -.29055375E+01  d E =-.899767E-02

Electric field gradients (V/A^2)
---------------------------------------------------------------------
 ion       V_xx      V_yy      V_zz      V_xy      V_xz      V_yz
---------------------------------------------------------------------
   1       0.000     0.000    -0.000     0.011     0.003     0.003
```

Every gradient is under 0.005×10²¹ V/m², which is the numerical noise.

| Site | Atoms | Vzz (10²¹ V/m²) | η |
| --- | --- | --- | --- |
| V1 | 1 | +0.001 ± <0.001 | none |

## Pictures

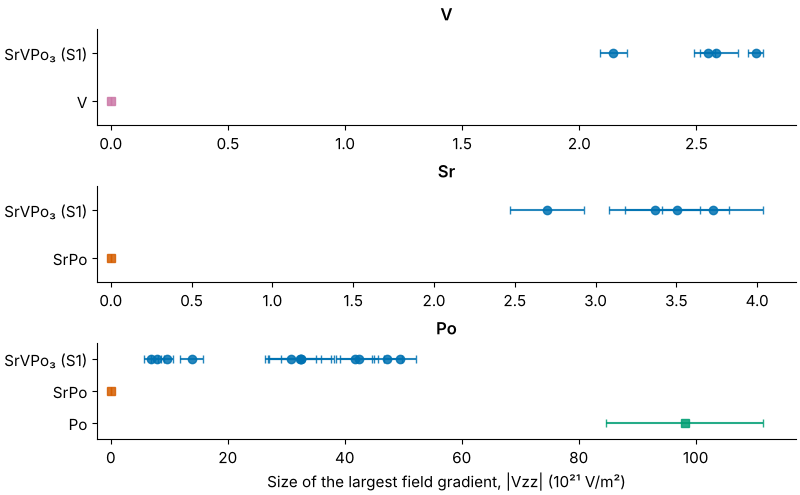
The size of the largest principal field gradient, |Vzz|, at each site of SrVPo3 (S1), as circles, and of its competing phases, as squares, in VASP's r²SCAN. A bar is the change to LAK. Each element has its own scale.

## Wall times

Each is the whole time from the start to the converged result. Like runs can differ several times over from one machine to another.

```
VASP, r²SCAN, field gradients and hyperfine couplings with parallel spins, SrVPo3 (S1), 20 atoms, 600 eV, 6×6×3 k-points: 43.9 min on 60 virtual CPU cores (AMD EPYC)
VASP, LAK, field gradients and hyperfine couplings with parallel spins, SrVPo3 (S1), 20 atoms, 600 eV, 6×6×3 k-points: 48.2 min on 60 virtual CPU cores (AMD EPYC)
VASP, r²SCAN, field gradients, SrPo, 2 atoms, 600 eV, 6×6×6 k-points: 0.30 min on 16 virtual CPU cores (AMD EPYC)
VASP, LAK, field gradients, SrPo, 2 atoms, 600 eV, 6×6×6 k-points: 0.57 min on 16 virtual CPU cores (AMD EPYC)
VASP, r²SCAN, field gradients, Po, 3 atoms, 600 eV, 11×11×7 k-points: 2.1 min on 16 virtual CPU cores (AMD EPYC)
VASP, LAK, field gradients, Po, 3 atoms, 600 eV, 11×11×7 k-points: 2.5 min on 16 virtual CPU cores (AMD EPYC)
VASP, r²SCAN, field gradients, V, 1 atoms, 600 eV, 19×19×19 k-points: 0.22 min on 16 virtual CPU cores (AMD EPYC)
VASP, LAK, field gradients, V, 1 atoms, 600 eV, 19×19×19 k-points: 0.35 min on 16 virtual CPU cores (AMD EPYC)
```

## Warnings and later runs

These are from the report's output for this calculation, and apply here too.

Warning: VASP freezes the atoms' inner shells, so their response is missing from its field gradients, and from their ±. In tests with a second program, our DFT code, freezing them usually left the gradients too small at Po, often by more than such a ±. Any quadrupole coupling, splitting or resonance there would share that error.

Further known sources of error: the PAW files or their frozen cores.
